# Powder patterns and thermal motion: Ce3Tl2Zn2O9, polymorph S1

DFT here is VASP in r²SCAN+rVV10.

The nominal charges in Ce3Tl2Zn2O9 are Ce +4, Tl +1, Zn +2 and O -2.

The phonons here are calculated in the learned interatomic potential that was used for the structure search.

A powder pattern is how a laboratory would recognise the phase. The lines' places follow from the cell by Bragg's law, λ = 2d sin θ, and their strengths from the structure factor F = Σ f·exp(−2π² g·U·g)·exp(2πi g·r), summed over the atoms. Here g is the reciprocal vector of length 1/d, r an atom's place, U its tensor of mean square displacements, and f its scattering strength. For X-rays f starts at the atomic number and falls with sin θ/λ, and for neutrons it's a fixed length, which doesn't grow with the atomic number. Both come from standard tables for neutral, natural atoms. The wavelength is set to λ = 1.5406 Å (copper Kα₁) throughout.

Polymorph S1's values are those of ordering S1 (P1, 64 atoms) alone. It stands for 100% of the weight at 300 K, which is its own and that of any other orderings that weren't calculated and are assigned to it. It is periodic, so disorder among the sites isn't included.

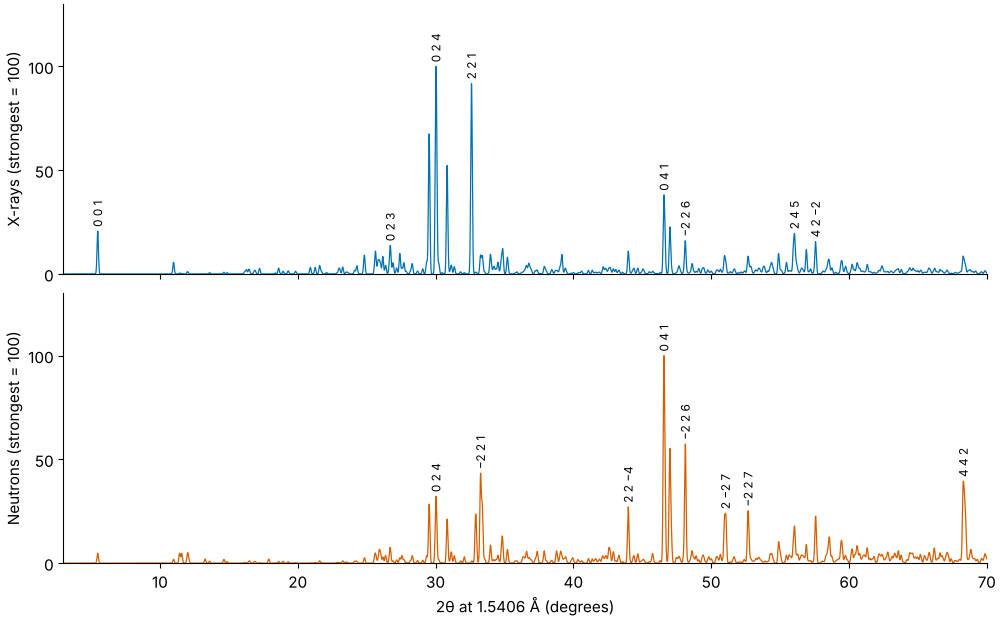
The calculated powder pattern of S1, for X-rays (top) and neutrons (bottom). Lines are given a full width of 0.12°, and some strong peaks are labelled, in the conventional cell of S1, by the reflection that adds the most at their top.

## Polymorph S1

DFT's static cell, in P1, has a = 7.734, b = 7.794 and c = 16.420 Å, with α = 83.1°, β = 80.8° and γ = 89.9°. No thermal expansion could be calculated for it, so that cell is used, and a warm sample's lines would shift.

Its harmonic phonons in the learned potential aren't all real as interpolated, so no thermal factors are applied, and the lines at high angles are too strong.

### The strongest X-ray line, worked through

For 2 0 4, d = 3.0217 Å, so 2θ = 29.54° and sin θ/λ = 0.1655 per Å. Each element's sum is over its atoms in the calculated cell of 64, and holds their phases.

| Element | f (electrons) | Sum, real part | Imaginary part |
| --- | --- | --- | --- |
| O | 6.21 | −0.346 | −0.868 |
| Zn | 25.54 | −1.905 | 6.018 |
| Ce | 48.53 | −1.195 | 11.467 |
| Tl | 71.62 | 0.183 | 5.152 |

Adding f times each sum gives |F| = 1078.1 electrons. The line's strength is |F|² times the number of equivalent reflections, 2, times the Lorentz and polarisation factor (1 + cos²2θ)/(sin²θ·cos θ) = 28.0. Neutrons have the same form without the factor 1 + cos²2θ.

### Lines

From 2θ = 3.1° to 70°, 513 distinct reflections reach 1% of the strongest for X-rays or for neutrons. These are the 150 strongest. Reflections that overlap are listed apart.

| h k l | d (Å) | 2θ (°) | Equivalents | X-ray F (electrons) | X-ray strength (strongest = 100) | Neutron F (fm) | Neutron strength (strongest = 100) |
| --- | --- | --- | --- | --- | --- | --- | --- |
| 0 0 1 | 16.0880 | 5.49 | 2 | 108.4 | 31.5 | 10.3 | 8.3 |
| 0 0 2 | 8.0440 | 10.99 | 2 | 113.7 | 8.6 | 12.7 | 3.2 |
| 0 1 0 | 7.7355 | 11.43 | 2 | 32.9 | 0.7 | 21.3 | 8.3 |
| 1 0 0 | 7.6332 | 11.58 | 2 | 21.0 | 0.3 | 21.3 | 8.1 |
| 1 0 1 | 7.3705 | 12.00 | 2 | 53.2 | 1.6 | 19.9 | 6.6 |
| 0 1 1 | 7.3298 | 12.06 | 2 | 25.5 | 0.4 | 15.9 | 4.1 |
| 1 0 3 | 4.7629 | 18.61 | 2 | 137.6 | 4.3 | 14.6 | 1.5 |
| 1 1 3 | 4.2438 | 20.92 | 2 | 165.2 | 4.9 | 6.5 | 0.2 |
| 0 1 −3 | 4.1750 | 21.26 | 2 | 167.1 | 4.8 | 11.1 | 0.7 |
| 1 1 −2 | 4.1131 | 21.59 | 2 | 192.4 | 6.2 | 19.2 | 1.9 |
| 1 0 4 | 3.8206 | 23.26 | 2 | 186.8 | 5.0 | 18.0 | 1.5 |
| 0 2 −1 | 3.6604 | 24.30 | 2 | 196.5 | 5.0 | 5.8 | 0.1 |
| 2 0 −1 | 3.5863 | 24.81 | 2 | 185.2 | 4.3 | 8.4 | 0.3 |
| 1 1 4 | 3.5808 | 24.85 | 2 | 288.5 | 10.3 | 32.8 | 4.3 |
| 1 2 1 | 3.4801 | 25.58 | 2 | 132.5 | 2.1 | 31.0 | 3.6 |
| 1 1 −3 | 3.4709 | 25.65 | 2 | 323.0 | 12.1 | 32.0 | 3.8 |
| 2 −1 0 | 3.4478 | 25.82 | 2 | 268.3 | 8.2 | 23.8 | 2.1 |
| 2 −1 1 | 3.4357 | 25.91 | 2 | 255.7 | 7.4 | 50.3 | 9.3 |
| −1 2 1 | 3.4233 | 26.01 | 2 | 183.8 | 3.8 | 42.7 | 6.6 |
| 0 1 −4 | 3.4025 | 26.17 | 2 | 312.3 | 10.9 | 34.0 | 4.2 |
| 2 0 3 | 3.3765 | 26.37 | 2 | 218.2 | 5.2 | 29.7 | 3.1 |
| 0 2 3 | 3.3362 | 26.70 | 2 | 340.7 | 12.4 | 51.4 | 9.1 |
| 0 2 −2 | 3.3305 | 26.75 | 2 | 303.4 | 9.8 | 35.5 | 4.4 |
| −2 1 1 | 3.3102 | 26.91 | 2 | 278.5 | 8.1 | 23.0 | 1.8 |
| 2 −1 2 | 3.2786 | 27.18 | 2 | 205.6 | 4.3 | 28.5 | 2.7 |
| 2 0 −2 | 3.2516 | 27.41 | 2 | 385.7 | 15.0 | 36.3 | 4.3 |
| −1 2 2 | 3.2340 | 27.56 | 2 | 170.4 | 2.9 | 42.4 | 5.9 |
| 0 0 5 | 3.2176 | 27.70 | 2 | 287.6 | 8.2 | 30.7 | 3.0 |
| 1 −2 2 | 3.1491 | 28.32 | 2 | 235.4 | 5.2 | 40.3 | 5.0 |
| −2 1 2 | 3.0696 | 29.07 | 2 | 205.8 | 3.8 | 29.2 | 2.5 |
| 1 1 5 | 3.0403 | 29.35 | 2 | 313.5 | 8.6 | 46.2 | 6.2 |
| 2 −1 3 | 3.0279 | 29.48 | 2 | 256.6 | 5.7 | 11.6 | 0.4 |
| 2 0 4 | 3.0217 | 29.54 | 2 | 1078.1 | 100.0 | 131.0 | 49.0 |
| 0 2 4 | 2.9752 | 30.01 | 2 | 1070.8 | 95.4 | 111.8 | 34.7 |
| 0 2 −3 | 2.9697 | 30.07 | 2 | 993.7 | 81.8 | 105.0 | 30.5 |
| 1 1 −4 | 2.9535 | 30.24 | 2 | 307.1 | 7.7 | 32.2 | 2.8 |
| 2 0 −3 | 2.8972 | 30.84 | 2 | 997.3 | 78.0 | 115.2 | 35.0 |
| 2 1 4 | 2.8913 | 30.90 | 2 | 206.6 | 3.3 | 38.7 | 3.9 |
| 1 −2 3 | 2.8693 | 31.15 | 2 | 276.2 | 5.9 | 58.2 | 8.7 |
| 0 1 −5 | 2.8500 | 31.36 | 2 | 265.8 | 5.3 | 49.3 | 6.2 |
| −2 1 3 | 2.7873 | 32.09 | 2 | 113.9 | 0.9 | 46.7 | 5.3 |
| 2 2 1 | 2.7454 | 32.59 | 2 | 1072.5 | 80.1 | 7.8 | 0.1 |
| 2 −2 0 | 2.7418 | 32.63 | 2 | 1001.7 | 69.7 | 13.5 | 0.4 |
| 2 2 2 | 2.7206 | 32.90 | 2 | 106.5 | 0.8 | 108.5 | 27.5 |
| 2 −2 1 | 2.7159 | 32.95 | 2 | 107.6 | 0.8 | 94.0 | 20.5 |
| 2 2 0 | 2.6922 | 33.25 | 2 | 342.6 | 7.8 | 128.0 | 37.5 |
| −2 2 1 | 2.6900 | 33.28 | 2 | 299.6 | 6.0 | 128.4 | 37.7 |
| 2 0 5 | 2.6816 | 33.39 | 2 | 167.1 | 1.8 | 40.5 | 3.7 |
| 0 0 6 | 2.6813 | 33.39 | 2 | 364.7 | 8.8 | 134.3 | 40.9 |
| 0 2 5 | 2.6369 | 33.97 | 2 | 394.3 | 9.9 | 55.5 | 6.8 |
| 0 1 6 | 2.6350 | 34.00 | 2 | 191.5 | 2.3 | 59.5 | 7.8 |
| 0 2 −4 | 2.6319 | 34.04 | 2 | 261.6 | 4.3 | 27.6 | 1.7 |
| 1 1 6 | 2.6162 | 34.25 | 2 | 275.5 | 4.7 | 23.6 | 1.2 |
| 0 3 1 | 2.5960 | 34.52 | 2 | 368.3 | 8.3 | 54.2 | 6.3 |
| 0 3 0 | 2.5785 | 34.76 | 2 | 300.2 | 5.5 | 46.4 | 4.5 |
| 2 2 −1 | 2.5734 | 34.83 | 2 | 226.4 | 3.1 | 74.8 | 11.8 |
| −2 2 2 | 2.5726 | 34.85 | 2 | 183.1 | 2.0 | 48.7 | 5.0 |
| 2 0 −4 | 2.5699 | 34.88 | 2 | 480.2 | 13.9 | 54.9 | 6.3 |
| 0 3 2 | 2.5475 | 35.20 | 2 | 316.5 | 5.9 | 37.1 | 2.8 |
| 3 0 0 | 2.5444 | 35.24 | 2 | 290.2 | 4.9 | 50.6 | 5.3 |
| 2 −2 3 | 2.4704 | 36.34 | 2 | 112.9 | 0.7 | 45.1 | 4.0 |
| 3 0 −1 | 2.4530 | 36.60 | 2 | 253.7 | 3.5 | 52.1 | 5.2 |
| 0 1 −6 | 2.4428 | 36.76 | 2 | 257.5 | 3.6 | 20.7 | 0.8 |
| 1 2 −4 | 2.4026 | 37.40 | 2 | 87.7 | 0.4 | 44.4 | 3.6 |
| 0 3 −2 | 2.3727 | 37.89 | 2 | 311.3 | 4.9 | 71.3 | 9.1 |
| 3 0 −2 | 2.3210 | 38.77 | 2 | 150.4 | 1.1 | 53.4 | 4.9 |
| 1 −2 5 | 2.3194 | 38.79 | 2 | 107.1 | 0.5 | 53.0 | 4.8 |
| 1 0 7 | 2.3054 | 39.04 | 2 | 282.1 | 3.7 | 55.8 | 5.3 |
| 2 2 5 | 2.3017 | 39.10 | 2 | 127.5 | 0.8 | 51.0 | 4.4 |
| 0 0 7 | 2.2983 | 39.17 | 2 | 509.5 | 12.1 | 28.9 | 1.4 |
| 1 1 7 | 2.2837 | 39.43 | 2 | 205.6 | 1.9 | 46.9 | 3.7 |
| 1 −1 7 | 2.1418 | 42.16 | 2 | 317.7 | 4.0 | 36.7 | 2.0 |
| 2 2 6 | 2.1219 | 42.57 | 2 | 267.4 | 2.8 | 84.1 | 10.3 |
| 2 −2 5 | 2.1174 | 42.67 | 2 | 301.3 | 3.5 | 76.0 | 8.4 |
| 2 1 7 | 2.1057 | 42.92 | 2 | 264.5 | 2.7 | 66.2 | 6.3 |
| −2 2 5 | 2.0577 | 43.97 | 2 | 392.3 | 5.5 | 111.8 | 17.3 |
| 2 2 −4 | 2.0566 | 43.99 | 2 | 513.6 | 9.5 | 139.8 | 27.0 |
| 1 0 8 | 2.0266 | 44.68 | 2 | 324.3 | 3.6 | 71.1 | 6.8 |
| −3 1 4 | 1.9814 | 45.75 | 2 | 233.6 | 1.8 | 72.1 | 6.7 |
| 2 2 7 | 1.9493 | 46.55 | 2 | 622.4 | 12.2 | 212.3 | 56.4 |
| 0 4 1 | 1.9485 | 46.57 | 2 | 1094.8 | 37.8 | 282.8 | 100.0 |
| 3 −2 4 | 1.9474 | 46.60 | 2 | 249.3 | 2.0 | 53.6 | 3.6 |
| 2 −2 6 | 1.9454 | 46.65 | 2 | 662.3 | 13.8 | 191.3 | 45.6 |
| 0 4 2 | 1.9348 | 46.92 | 2 | 55.0 | 0.1 | 59.2 | 4.3 |
| 0 4 0 | 1.9339 | 46.95 | 2 | 177.5 | 1.0 | 82.5 | 8.4 |
| 4 0 1 | 1.9317 | 47.00 | 2 | 1037.8 | 33.3 | 265.1 | 86.5 |
| 4 0 2 | 1.9277 | 47.11 | 2 | 355.3 | 3.9 | 133.8 | 22.0 |
| 3 −1 6 | 1.9137 | 47.47 | 2 | 181.7 | 1.0 | 59.5 | 4.3 |
| 1 −1 8 | 1.9059 | 47.68 | 2 | 378.4 | 4.3 | 59.9 | 4.3 |
| −2 2 6 | 1.8899 | 48.11 | 2 | 662.5 | 12.9 | 208.7 | 51.5 |
| 2 2 −5 | 1.8886 | 48.14 | 2 | 580.5 | 9.9 | 205.8 | 50.1 |
| −1 3 6 | 1.8725 | 48.58 | 2 | 214.5 | 1.3 | 57.8 | 3.9 |
| −1 1 8 | 1.8706 | 48.63 | 2 | 444.2 | 5.6 | 70.1 | 5.7 |
| −2 3 5 | 1.7999 | 50.68 | 2 | 309.8 | 2.5 | 61.0 | 4.0 |
| 2 2 8 | 1.7904 | 50.97 | 2 | 669.3 | 11.5 | 176.0 | 33.3 |
| 2 −2 7 | 1.7870 | 51.07 | 2 | 526.8 | 7.1 | 181.4 | 35.2 |
| −2 2 7 | 1.7368 | 52.66 | 2 | 463.4 | 5.1 | 143.3 | 20.9 |
| 2 2 −6 | 1.7354 | 52.70 | 2 | 451.0 | 4.8 | 130.5 | 17.3 |
| 0 2 −8 | 1.7012 | 53.85 | 2 | 432.3 | 4.2 | 29.4 | 0.9 |
| −1 1 9 | 1.6852 | 54.40 | 2 | 407.3 | 3.7 | 72.1 | 5.0 |
| 2 0 −8 | 1.6717 | 54.87 | 2 | 479.9 | 5.0 | 47.4 | 2.1 |
| −2 4 3 | 1.6713 | 54.89 | 2 | 527.2 | 6.0 | 91.8 | 8.0 |
| 2 −3 6 | 1.6705 | 54.92 | 2 | 282.7 | 1.7 | 64.2 | 3.9 |
| 0 4 6 | 1.6681 | 55.00 | 2 | 111.7 | 0.3 | 68.6 | 4.5 |
| 4 2 −1 | 1.6560 | 55.44 | 2 | 384.1 | 3.1 | 66.9 | 4.2 |
| −4 2 2 | 1.6551 | 55.47 | 2 | 497.4 | 5.2 | 51.4 | 2.5 |
| 3 3 6 | 1.6505 | 55.64 | 2 | 294.6 | 1.8 | 75.9 | 5.4 |
| 2 2 9 | 1.6474 | 55.76 | 2 | 270.7 | 1.5 | 66.1 | 4.1 |
| 4 2 5 | 1.6418 | 55.96 | 2 | 861.1 | 15.4 | 114.1 | 12.0 |
| 4 −2 4 | 1.6393 | 56.06 | 2 | 651.2 | 8.8 | 109.8 | 11.1 |
| 2 4 5 | 1.6392 | 56.06 | 2 | 896.7 | 16.7 | 132.6 | 16.2 |
| 2 −4 3 | 1.6358 | 56.18 | 2 | 613.7 | 7.8 | 74.9 | 5.2 |
| 2 3 −5 | 1.6330 | 56.29 | 2 | 254.6 | 1.3 | 71.9 | 4.7 |
| 3 −2 7 | 1.6235 | 56.65 | 2 | 354.2 | 2.5 | 72.9 | 4.8 |
| −2 4 4 | 1.6170 | 56.90 | 2 | 660.8 | 8.7 | 92.3 | 7.7 |
| 2 4 −2 | 1.6167 | 56.91 | 2 | 673.8 | 9.1 | 92.5 | 7.7 |
| 4 0 7 | 1.6000 | 57.56 | 2 | 424.7 | 3.5 | 80.3 | 5.7 |
| 4 2 −2 | 1.5999 | 57.56 | 2 | 667.4 | 8.7 | 90.4 | 7.2 |
| −2 2 8 | 1.5997 | 57.57 | 2 | 380.0 | 2.8 | 111.2 | 10.9 |
| −4 2 3 | 1.5994 | 57.58 | 2 | 606.5 | 7.2 | 95.3 | 8.0 |
| 2 2 −7 | 1.5984 | 57.62 | 2 | 320.3 | 2.0 | 105.8 | 9.9 |
| −2 3 7 | 1.5809 | 58.32 | 2 | 287.4 | 1.6 | 68.1 | 4.0 |
| 0 4 7 | 1.5777 | 58.45 | 2 | 461.6 | 4.0 | 72.3 | 4.5 |
| 2 0 10 | 1.5759 | 58.52 | 2 | 551.8 | 5.7 | 92.3 | 7.3 |
| 0 4 −5 | 1.5748 | 58.57 | 2 | 391.3 | 2.9 | 83.4 | 6.0 |
| 3 3 7 | 1.5741 | 58.60 | 2 | 347.5 | 2.3 | 106.1 | 9.7 |
| 0 2 10 | 1.5542 | 59.42 | 2 | 539.2 | 5.3 | 112.1 | 10.6 |
| 0 2 −9 | 1.5521 | 59.51 | 2 | 488.8 | 4.3 | 88.8 | 6.6 |
| 4 0 −5 | 1.5365 | 60.18 | 2 | 346.6 | 2.1 | 79.0 | 5.2 |
| 4 2 −3 | 1.5351 | 60.24 | 2 | 405.3 | 2.9 | 79.5 | 5.2 |
| 2 0 −9 | 1.5272 | 60.58 | 2 | 431.5 | 3.2 | 68.3 | 3.8 |
| 3 1 −7 | 1.5231 | 60.76 | 2 | 432.7 | 3.2 | 85.1 | 5.9 |
| 5 1 1 | 1.5115 | 61.28 | 2 | 256.8 | 1.1 | 66.9 | 3.6 |
| 0 3 −8 | 1.4994 | 61.82 | 2 | 248.4 | 1.0 | 76.5 | 4.6 |
| 1 1 11 | 1.4881 | 62.35 | 2 | 307.9 | 1.5 | 67.6 | 3.6 |
| −3 1 8 | 1.4685 | 63.28 | 2 | 151.6 | 0.4 | 69.1 | 3.7 |
| 0 0 11 | 1.4625 | 63.56 | 2 | 358.9 | 2.0 | 81.3 | 5.0 |
| 5 1 5 | 1.4583 | 63.77 | 2 | 236.9 | 0.9 | 76.5 | 4.4 |
| 2 5 1 | 1.4412 | 64.62 | 2 | 348.4 | 1.8 | 82.8 | 5.1 |
| 2 5 0 | 1.4247 | 65.46 | 2 | 179.6 | 0.5 | 74.2 | 4.0 |
| 1 5 6 | 1.4106 | 66.20 | 2 | 171.7 | 0.4 | 82.4 | 4.9 |
| 1 −3 9 | 1.4029 | 66.61 | 2 | 341.3 | 1.6 | 87.7 | 5.5 |
| 5 −2 4 | 1.3936 | 67.11 | 2 | 272.2 | 1.0 | 78.9 | 4.4 |
| 4 4 2 | 1.3727 | 68.27 | 2 | 909.3 | 11.1 | 281.3 | 54.5 |
| 4 4 3 | 1.3714 | 68.35 | 2 | 240.4 | 0.8 | 122.7 | 10.4 |
| 4 −4 0 | 1.3709 | 68.37 | 2 | 660.5 | 5.8 | 225.9 | 35.1 |
| 4 −4 1 | 1.3693 | 68.46 | 2 | 542.2 | 3.9 | 199.7 | 27.4 |
| 0 5 7 | 1.3628 | 68.84 | 2 | 268.1 | 0.9 | 84.9 | 4.9 |
| 5 2 6 | 1.3620 | 68.89 | 2 | 168.5 | 0.4 | 74.7 | 3.8 |
| 1 1 −11 | 1.3455 | 69.85 | 2 | 352.9 | 1.6 | 94.4 | 5.9 |

## Limits

Texture, absorption, anomalous scattering and diffuse scattering are left out. No thermal factors or expansion could be calculated for S1, since too many of its interpolated phonons in the learned potential are imaginary. Each ordering is periodic, so lines that come only from its order would be weaker, broader or absent in a disordered sample.
